# The orderings of Er3Bi8Sb on framework F1

Er3Bi8Sb is treated as an alloy, with no charges. This lists ways in which its elements can be arranged on one framework, each relaxed, atoms and cell together. These energies come from a learned interatomic potential, not from DFT, and are for static structures at zero pressure.

Framework F1 was taken from state S1. In its cell of 48 atoms, Sb and Bi share sites, which gives 58905 arrangements. With the shared sites taken as alike it has space group C2/m, and 4 symmetry operations map the cell on itself. 2125 distinct ones were relaxed. A lattice cluster expansion proposed most of them, by importance sampling, but every energy is the potential's own.

The mean cell, in Å and degrees: a 8.517, b 11.157, c 16.738, α 99.6, β 97.3, γ 67.6
Its other atoms, in fractional coordinates:
Er 0.223 0.021 0.933
Er 0.153 0.275 0.166
Er 0.653 0.796 0.206
Er 0.792 0.629 0.427
Er 0.292 0.108 0.386
Er 0.723 0.883 0.659
Er 0.722 0.021 0.932
Er 0.654 0.275 0.166
Er 0.154 0.796 0.207
Er 0.293 0.629 0.427
Er 0.793 0.108 0.386
Er 0.224 0.882 0.659
The shared sites:
1 0.808 0.498 0.230
2 0.801 0.954 0.113
3 0.048 0.373 0.939
4 0.092 0.197 0.764
5 0.103 0.793 0.998
6 0.902 0.208 0.025
7 0.007 0.111 0.250
8 0.985 0.584 0.108
9 0.852 0.707 0.828
10 0.223 0.453 0.796
11 0.897 0.530 0.653
12 0.939 0.793 0.343
13 0.961 0.320 0.483
14 0.044 0.695 0.567
15 0.344 0.110 0.594
16 0.974 0.951 0.796
17 0.645 0.950 0.479
18 0.138 0.406 0.363
19 0.309 0.498 0.229
20 0.301 0.954 0.113
21 0.550 0.370 0.938
22 0.594 0.196 0.764
23 0.601 0.796 0.999
24 0.402 0.209 0.025
25 0.507 0.111 0.250
26 0.485 0.584 0.107
27 0.355 0.708 0.828
28 0.723 0.452 0.796
29 0.398 0.533 0.654
30 0.439 0.793 0.343
31 0.461 0.320 0.485
32 0.545 0.695 0.568
33 0.845 0.107 0.593
34 0.472 0.953 0.796
35 0.145 0.949 0.479
36 0.637 0.406 0.363

Each line gives the elements on the shared sites in that order, the space group before relaxing if it isn't P1, the number of arrangements that symmetry makes the same as this one, the relaxed volume in Å³/atom, and the energy in meV per atom above the lowest state of Er3Bi8Sb that the search found. These are the 100 lowest of the 2125, in no order.

Sb Bi Bi Bi Bi Bi Sb Bi Bi Bi Bi Bi Bi Bi Bi Bi Bi Bi Bi Bi Bi Bi Bi Bi Bi Bi Bi Bi Bi Sb Bi Bi Bi Bi Sb Bi, ×4, 30.11, +5.8
Bi Bi Bi Bi Bi Sb Sb Bi Bi Bi Bi Bi Bi Bi Bi Bi Bi Bi Bi Sb Bi Bi Bi Bi Bi Bi Bi Bi Bi Sb Bi Bi Bi Bi Bi Bi, ×4, 30.12, +5.3
Bi Bi Bi Bi Bi Bi Sb Bi Bi Bi Bi Sb Bi Sb Bi Bi Bi Bi Bi Bi Bi Bi Bi Bi Bi Bi Bi Bi Bi Bi Bi Bi Bi Bi Sb Bi, ×4, 30.12, +5.3
Bi Bi Bi Bi Bi Bi Sb Bi Bi Bi Bi Bi Bi Bi Bi Bi Bi Bi Bi Bi Bi Bi Bi Bi Sb Bi Bi Bi Bi Sb Bi Bi Bi Bi Sb Bi, ×4, 30.13, +4.0
Bi Bi Bi Bi Bi Bi Sb Bi Bi Bi Bi Bi Bi Sb Bi Bi Bi Bi Bi Bi Bi Bi Bi Bi Bi Bi Bi Bi Bi Sb Bi Bi Bi Bi Sb Bi, ×4, 30.12, +5.7
Bi Bi Bi Bi Bi Bi Bi Bi Bi Bi Bi Sb Bi Bi Bi Sb Bi Bi Bi Bi Bi Bi Bi Bi Sb Bi Bi Bi Bi Sb Bi Bi Bi Bi Bi Bi, ×4, 30.09, +2.9
Bi Bi Bi Bi Bi Bi Bi Bi Bi Bi Bi Bi Bi Bi Bi Bi Bi Sb Sb Bi Bi Bi Bi Bi Sb Bi Bi Bi Bi Sb Bi Bi Bi Bi Bi Bi, ×4, 30.11, +5.1
Bi Bi Bi Bi Bi Bi Bi Bi Bi Bi Bi Sb Bi Bi Bi Bi Bi Bi Bi Bi Bi Bi Bi Bi Sb Bi Bi Bi Bi Bi Bi Sb Bi Sb Bi Bi, ×4, 30.09, +5.1
Bi Bi Bi Bi Bi Bi Sb Bi Bi Bi Bi Bi Bi Sb Bi Bi Bi Bi Bi Bi Bi Bi Bi Bi Sb Bi Bi Bi Bi Bi Bi Sb Bi Bi Bi Bi, Cm, ×2, 30.12, +3.8
Bi Bi Bi Bi Bi Sb Sb Bi Bi Bi Bi Bi Bi Sb Bi Bi Bi Bi Bi Bi Bi Bi Bi Bi Bi Bi Bi Bi Bi Sb Bi Bi Bi Bi Bi Bi, ×4, 30.12, +4.2
Bi Bi Bi Bi Bi Bi Bi Bi Bi Bi Bi Bi Bi Bi Bi Bi Bi Bi Sb Bi Bi Bi Bi Sb Sb Bi Bi Bi Bi Sb Bi Bi Bi Bi Bi Bi, ×4, 30.12, +4.2
Bi Bi Bi Bi Bi Sb Bi Bi Bi Bi Bi Sb Bi Bi Bi Bi Bi Bi Bi Bi Bi Bi Bi Bi Sb Bi Bi Bi Bi Bi Bi Sb Bi Bi Bi Bi, P-1, ×2, 30.12, +4.5
Sb Bi Bi Bi Bi Bi Bi Bi Bi Bi Bi Sb Bi Sb Bi Bi Bi Bi Bi Bi Bi Bi Bi Bi Bi Bi Bi Bi Bi Sb Bi Bi Bi Bi Bi Bi, ×4, 30.12, +4.7
Sb Bi Bi Bi Bi Bi Bi Bi Bi Bi Bi Sb Bi Bi Bi Bi Bi Bi Bi Bi Bi Bi Bi Bi Sb Bi Bi Bi Bi Sb Bi Bi Bi Bi Bi Bi, ×4, 30.12, +2.7
Bi Bi Bi Bi Bi Sb Sb Bi Bi Bi Bi Sb Bi Bi Bi Bi Bi Bi Bi Bi Bi Bi Bi Bi Sb Bi Bi Bi Bi Bi Bi Bi Bi Bi Bi Bi, ×4, 30.12, +2.3
Bi Bi Bi Bi Bi Sb Sb Bi Bi Bi Bi Bi Bi Bi Bi Sb Bi Bi Bi Bi Bi Bi Bi Bi Bi Bi Bi Bi Bi Sb Bi Bi Bi Bi Bi Bi, ×4, 30.08, +4.7
Sb Bi Bi Bi Bi Bi Bi Bi Bi Bi Bi Sb Bi Bi Bi Sb Bi Bi Bi Bi Bi Bi Bi Bi Sb Bi Bi Bi Bi Bi Bi Bi Bi Bi Bi Bi, ×4, 30.08, +5.7
Bi Bi Bi Bi Bi Sb Bi Bi Bi Bi Bi Sb Bi Bi Bi Bi Bi Bi Bi Bi Bi Bi Bi Bi Sb Bi Bi Bi Bi Bi Bi Bi Bi Sb Bi Bi, ×4, 30.08, +5.5
Sb Bi Bi Bi Bi Bi Bi Bi Bi Bi Bi Sb Bi Sb Bi Bi Bi Bi Bi Bi Bi Bi Bi Bi Sb Bi Bi Bi Bi Bi Bi Bi Bi Bi Bi Bi, ×4, 30.11, +4.9
Bi Bi Bi Bi Bi Bi Sb Bi Bi Bi Bi Sb Bi Sb Bi Bi Bi Bi Bi Bi Bi Bi Bi Bi Bi Bi Bi Bi Bi Bi Bi Sb Bi Bi Bi Bi, ×4, 30.11, +4.3
Bi Bi Bi Bi Bi Bi Sb Bi Bi Bi Bi Sb Bi Bi Bi Bi Bi Bi Bi Bi Bi Bi Bi Bi Sb Bi Bi Bi Bi Bi Bi Sb Bi Bi Bi Bi, ×4, 30.12, +2.3
Bi Bi Bi Bi Bi Bi Bi Bi Bi Bi Bi Sb Bi Bi Bi Bi Bi Bi Bi Bi Bi Bi Bi Bi Bi Bi Bi Bi Bi Sb Bi Sb Bi Sb Bi Bi, ×4, 30.08, +5.1
Bi Bi Bi Bi Bi Bi Sb Bi Bi Bi Bi Bi Bi Sb Bi Bi Bi Bi Bi Bi Bi Bi Bi Bi Bi Bi Bi Bi Bi Sb Bi Sb Bi Bi Bi Bi, ×4, 30.12, +4.3
Bi Bi Bi Bi Bi Bi Sb Bi Bi Bi Bi Sb Bi Bi Bi Sb Bi Bi Bi Bi Bi Bi Bi Bi Bi Bi Bi Bi Bi Bi Bi Sb Bi Bi Bi Bi, ×4, 30.08, +5.5
Bi Bi Bi Bi Bi Bi Sb Bi Bi Bi Bi Bi Bi Bi Bi Bi Bi Bi Bi Sb Bi Bi Bi Bi Bi Bi Bi Bi Bi Sb Bi Sb Bi Bi Bi Bi, ×4, 30.12, +5.4
Bi Bi Bi Bi Bi Sb Bi Bi Bi Bi Bi Bi Bi Bi Bi Bi Sb Bi Bi Bi Bi Bi Bi Bi Sb Bi Bi Bi Bi Sb Bi Bi Bi Bi Bi Bi, ×4, 30.12, +5.7
Bi Bi Bi Bi Bi Bi Sb Bi Bi Bi Bi Sb Bi Bi Bi Bi Sb Bi Bi Bi Bi Bi Bi Bi Bi Bi Bi Bi Bi Sb Bi Bi Bi Bi Bi Bi, ×4, 30.12, +4.1
Sb Bi Bi Bi Bi Bi Bi Bi Bi Bi Bi Bi Bi Bi Bi Bi Bi Bi Sb Bi Bi Bi Bi Bi Sb Bi Bi Bi Bi Sb Bi Bi Bi Bi Bi Bi, ×4, 30.11, +5.0
Bi Bi Bi Bi Bi Bi Sb Bi Bi Bi Bi Bi Bi Bi Bi Bi Bi Bi Bi Bi Bi Bi Bi Sb Sb Bi Bi Bi Bi Bi Bi Sb Bi Bi Bi Bi, ×4, 30.12, +4.1
Bi Bi Bi Bi Bi Bi Bi Bi Bi Bi Bi Sb Bi Bi Bi Bi Bi Bi Bi Bi Bi Bi Bi Sb Sb Bi Bi Bi Bi Sb Bi Bi Bi Bi Bi Bi, ×4, 30.12, +1.9
Bi Bi Bi Bi Bi Bi Bi Bi Bi Bi Bi Sb Bi Sb Bi Bi Bi Bi Bi Bi Bi Bi Bi Sb Bi Bi Bi Bi Bi Sb Bi Bi Bi Bi Bi Bi, ×4, 30.11, +4.1
Bi Bi Bi Bi Bi Sb Bi Bi Bi Bi Bi Bi Bi Bi Bi Bi Bi Bi Bi Bi Bi Bi Bi Bi Sb Bi Bi Bi Bi Sb Bi Bi Bi Bi Bi Sb, ×4, 30.11, +4.7
Bi Bi Bi Bi Bi Bi Bi Bi Bi Bi Bi Sb Bi Bi Bi Sb Bi Bi Bi Bi Bi Bi Bi Sb Bi Bi Bi Bi Bi Sb Bi Bi Bi Bi Bi Bi, ×4, 30.08, +5.0
Bi Bi Bi Bi Bi Bi Bi Bi Bi Bi Bi Sb Bi Sb Bi Bi Bi Sb Bi Bi Bi Bi Bi Bi Bi Bi Bi Bi Bi Sb Bi Bi Bi Bi Bi Bi, ×4, 30.11, +5.1
Bi Bi Bi Bi Bi Bi Bi Bi Bi Bi Bi Sb Bi Bi Bi Sb Bi Bi Sb Bi Bi Bi Bi Bi Sb Bi Bi Bi Bi Bi Bi Bi Bi Bi Bi Bi, ×4, 30.08, +5.2
Bi Bi Bi Bi Bi Bi Bi Bi Bi Bi Bi Bi Bi Bi Bi Sb Bi Bi Sb Bi Bi Bi Bi Bi Sb Bi Bi Bi Bi Sb Bi Bi Bi Bi Bi Bi, ×4, 30.08, +5.2
Bi Bi Bi Bi Bi Bi Sb Bi Bi Bi Bi Bi Bi Sb Bi Bi Bi Bi Bi Bi Bi Bi Bi Bi Sb Bi Bi Bi Bi Bi Bi Bi Bi Bi Bi Sb, ×4, 30.11, +4.4
Bi Bi Bi Bi Bi Bi Bi Bi Bi Bi Bi Sb Bi Sb Bi Bi Bi Bi Sb Bi Bi Bi Bi Bi Bi Bi Bi Bi Bi Sb Bi Bi Bi Bi Bi Bi, ×4, 30.11, +4.7
Bi Bi Bi Bi Bi Bi Sb Bi Bi Bi Bi Bi Bi Bi Bi Bi Bi Bi Sb Bi Bi Bi Bi Bi Sb Bi Bi Bi Bi Bi Bi Sb Bi Bi Bi Bi, ×4, 30.11, +4.8
Bi Bi Bi Bi Bi Bi Sb Bi Bi Bi Bi Sb Bi Bi Bi Bi Bi Sb Bi Bi Bi Bi Bi Bi Bi Bi Bi Bi Bi Bi Bi Sb Bi Bi Bi Bi, ×4, 30.11, +4.9
Bi Bi Bi Bi Bi Bi Bi Bi Bi Bi Bi Sb Bi Bi Bi Sb Bi Bi Sb Bi Bi Bi Bi Bi Bi Bi Bi Bi Bi Sb Bi Bi Bi Bi Bi Bi, ×4, 30.08, +5.1
Bi Bi Bi Bi Bi Bi Bi Bi Bi Bi Bi Sb Bi Sb Bi Bi Bi Sb Bi Bi Bi Bi Bi Bi Sb Bi Bi Bi Bi Bi Bi Bi Bi Bi Bi Bi, ×4, 30.12, +4.2
Bi Bi Bi Bi Bi Bi Sb Bi Bi Bi Bi Bi Bi Bi Bi Bi Bi Sb Bi Bi Bi Bi Bi Bi Bi Bi Bi Bi Bi Sb Bi Sb Bi Bi Bi Bi, ×4, 30.11, +5.1
Bi Bi Bi Bi Bi Sb Bi Bi Bi Bi Bi Sb Bi Bi Bi Bi Bi Bi Bi Bi Bi Bi Bi Bi Bi Bi Bi Bi Bi Sb Bi Bi Bi Bi Bi Sb, ×4, 30.11, +4.8
Sb Bi Bi Bi Bi Bi Bi Bi Bi Bi Bi Sb Bi Bi Bi Bi Bi Bi Sb Bi Bi Bi Bi Bi Bi Bi Bi Bi Bi Sb Bi Bi Bi Bi Bi Bi, Cm, ×2, 30.11, +4.4
Bi Bi Bi Bi Bi Bi Bi Bi Bi Bi Bi Sb Bi Sb Bi Bi Bi Bi Bi Bi Bi Bi Bi Sb Sb Bi Bi Bi Bi Bi Bi Bi Bi Bi Bi Bi, P-1, ×2, 30.12, +3.8
Sb Bi Bi Bi Bi Bi Sb Bi Bi Bi Bi Bi Bi Bi Bi Bi Bi Bi Bi Bi Bi Bi Bi Bi Bi Bi Bi Bi Bi Sb Bi Bi Bi Bi Bi Sb, P-1, ×2, 30.11, +4.6
Bi Bi Bi Bi Bi Bi Sb Bi Bi Bi Bi Bi Bi Bi Bi Bi Sb Bi Bi Bi Bi Bi Bi Bi Sb Bi Bi Bi Bi Sb Bi Bi Bi Bi Bi Bi, ×4, 30.12, +4.0
Bi Bi Bi Bi Bi Sb Sb Bi Bi Bi Bi Sb Bi Bi Bi Bi Bi Bi Bi Bi Bi Bi Bi Bi Bi Bi Bi Bi Bi Bi Bi Bi Bi Sb Bi Bi, ×4, 30.08, +5.1
Sb Bi Bi Bi Bi Bi Bi Bi Bi Bi Bi Sb Bi Bi Bi Bi Bi Bi Bi Bi Bi Bi Bi Bi Sb Bi Bi Bi Bi Bi Bi Sb Bi Bi Bi Bi, ×4, 30.12, +5.3
Bi Bi Bi Bi Bi Sb Sb Bi Bi Bi Bi Bi Bi Sb Bi Bi Bi Bi Bi Bi Bi Bi Bi Bi Bi Bi Bi Bi Bi Bi Bi Sb Bi Bi Bi Bi, ×4, 30.12, +5.7
Sb Bi Bi Bi Bi Bi Sb Bi Bi Bi Bi Bi Bi Bi Bi Bi Bi Bi Bi Bi Bi Bi Bi Bi Sb Bi Bi Bi Bi Sb Bi Bi Bi Bi Bi Bi, ×4, 30.12, +2.8
Sb Bi Bi Bi Bi Bi Sb Bi Bi Bi Bi Bi Bi Sb Bi Bi Bi Bi Bi Bi Bi Bi Bi Bi Bi Bi Bi Bi Bi Sb Bi Bi Bi Bi Bi Bi, ×4, 30.11, +4.8
Bi Bi Bi Bi Bi Sb Bi Bi Bi Bi Bi Sb Bi Bi Bi Sb Bi Bi Bi Bi Bi Bi Bi Bi Bi Bi Bi Bi Bi Sb Bi Bi Bi Bi Bi Bi, ×4, 30.09, +4.6
Sb Bi Bi Bi Bi Bi Sb Bi Bi Bi Bi Bi Bi Bi Bi Sb Bi Bi Bi Bi Bi Bi Bi Bi Bi Bi Bi Bi Bi Sb Bi Bi Bi Bi Bi Bi, ×4, 30.08, +5.2
Bi Bi Bi Bi Bi Bi Sb Bi Bi Bi Bi Bi Bi Bi Bi Bi Bi Sb Sb Bi Bi Bi Bi Bi Sb Bi Bi Bi Bi Bi Bi Bi Bi Bi Bi Bi, ×4, 30.11, +5.1
Bi Bi Bi Bi Bi Bi Bi Bi Bi Bi Bi Sb Bi Bi Bi Bi Bi Bi Bi Bi Bi Bi Bi Bi Sb Bi Bi Bi Bi Sb Bi Bi Bi Sb Bi Bi, ×4, 30.09, +2.9
Sb Bi Bi Bi Bi Sb Bi Bi Bi Bi Bi Sb Bi Bi Bi Bi Bi Bi Bi Bi Bi Bi Bi Bi Bi Bi Bi Bi Bi Sb Bi Bi Bi Bi Bi Bi, ×4, 30.11, +4.0
Bi Bi Bi Bi Bi Bi Bi Bi Bi Bi Bi Bi Bi Bi Bi Bi Bi Bi Bi Sb Bi Bi Bi Bi Sb Bi Bi Bi Bi Sb Bi Sb Bi Bi Bi Bi, ×4, 30.12, +5.4
Bi Bi Bi Bi Bi Bi Sb Bi Bi Bi Bi Bi Bi Sb Bi Bi Bi Bi Bi Sb Bi Bi Bi Bi Bi Bi Bi Bi Bi Sb Bi Bi Bi Bi Bi Bi, ×4, 30.12, +5.7
Bi Sb Bi Bi Bi Bi Sb Bi Bi Bi Bi Sb Bi Bi Bi Bi Bi Bi Bi Bi Bi Bi Bi Sb Bi Bi Bi Bi Bi Bi Bi Bi Bi Bi Bi Bi, ×4, 30.12, +5.7
Bi Bi Bi Bi Bi Sb Bi Bi Bi Bi Bi Sb Bi Bi Bi Bi Bi Bi Bi Sb Bi Bi Bi Bi Bi Bi Bi Bi Bi Sb Bi Bi Bi Bi Bi Bi, ×4, 30.12, +5.6
Bi Bi Bi Bi Bi Bi Bi Bi Bi Bi Bi Sb Bi Bi Bi Bi Sb Bi Bi Bi Bi Bi Bi Sb Bi Bi Bi Bi Bi Sb Bi Bi Bi Bi Bi Bi, ×4, 30.12, +5.4
Sb Bi Bi Bi Bi Sb Bi Bi Bi Bi Bi Bi Bi Bi Bi Bi Bi Bi Bi Bi Bi Bi Bi Bi Sb Bi Bi Bi Bi Sb Bi Bi Bi Bi Bi Bi, ×4, 30.11, +5.0
Sb Bi Bi Bi Bi Sb Bi Bi Bi Bi Bi Sb Bi Bi Bi Bi Bi Bi Bi Bi Bi Bi Bi Bi Sb Bi Bi Bi Bi Bi Bi Bi Bi Bi Bi Bi, ×4, 30.11, +5.0
Bi Bi Bi Bi Bi Bi Sb Bi Bi Bi Bi Sb Bi Bi Bi Bi Bi Bi Bi Bi Bi Bi Bi Bi Bi Bi Bi Bi Bi Bi Bi Sb Bi Sb Bi Bi, ×4, 30.08, +5.1
Bi Bi Bi Bi Bi Bi Bi Bi Bi Bi Bi Sb Bi Sb Bi Bi Bi Bi Bi Bi Bi Bi Bi Bi Sb Bi Bi Bi Bi Bi Bi Bi Bi Sb Bi Bi, ×4, 30.08, +5.1
Bi Bi Bi Bi Bi Bi Sb Bi Bi Bi Bi Sb Bi Bi Bi Bi Bi Bi Bi Bi Bi Bi Bi Bi Sb Bi Bi Bi Bi Sb Bi Bi Bi Bi Bi Bi, C2/m, ×1, 30.13, 0.0
Sb Bi Bi Bi Bi Bi Sb Bi Bi Bi Bi Bi Bi Bi Bi Sb Bi Bi Bi Bi Bi Bi Bi Bi Sb Bi Bi Bi Bi Bi Bi Bi Bi Bi Bi Bi, ×4, 30.08, +5.7
Sb Bi Bi Bi Bi Bi Sb Bi Bi Bi Bi Sb Bi Bi Bi Bi Bi Bi Bi Bi Bi Bi Bi Bi Bi Bi Bi Bi Bi Sb Bi Bi Bi Bi Bi Bi, ×4, 30.12, +2.2
Sb Bi Bi Bi Bi Bi Bi Bi Bi Bi Bi Bi Bi Bi Bi Bi Bi Bi Bi Bi Bi Bi Bi Bi Sb Bi Bi Bi Bi Sb Bi Bi Bi Sb Bi Bi, ×4, 30.08, +5.8
Bi Bi Bi Bi Bi Sb Sb Bi Bi Bi Bi Bi Bi Bi Bi Bi Bi Bi Bi Bi Bi Bi Bi Bi Sb Bi Bi Bi Bi Bi Bi Bi Bi Sb Bi Bi, ×4, 30.08, +5.5
Bi Bi Bi Bi Bi Sb Bi Bi Bi Bi Bi Bi Bi Sb Bi Bi Bi Bi Bi Bi Bi Bi Bi Bi Sb Bi Bi Bi Bi Sb Bi Bi Bi Bi Bi Bi, P-1, ×2, 30.12, +4.5
Bi Bi Bi Bi Bi Bi Sb Bi Bi Bi Bi Bi Bi Bi Bi Sb Bi Bi Sb Bi Bi Bi Bi Bi Sb Bi Bi Bi Bi Bi Bi Bi Bi Bi Bi Bi, ×4, 30.07, +5.8
Bi Bi Bi Bi Bi Bi Bi Bi Bi Bi Bi Bi Bi Bi Bi Bi Bi Sb Bi Bi Bi Bi Bi Bi Sb Bi Bi Bi Bi Sb Bi Sb Bi Bi Bi Bi, ×4, 30.11, +5.1
Bi Bi Bi Bi Bi Bi Bi Bi Bi Bi Bi Sb Bi Bi Bi Sb Bi Bi Bi Bi Bi Bi Bi Bi Sb Bi Bi Bi Bi Bi Bi Bi Bi Bi Bi Sb, ×4, 30.08, +5.8
Bi Bi Bi Bi Bi Bi Bi Bi Bi Bi Bi Bi Bi Bi Bi Bi Bi Bi Sb Bi Bi Bi Bi Bi Sb Bi Bi Bi Bi Sb Bi Bi Bi Sb Bi Bi, ×4, 30.08, +5.2
Sb Bi Bi Bi Bi Bi Sb Bi Bi Bi Bi Bi Bi Bi Bi Bi Bi Bi Bi Bi Bi Bi Bi Sb Bi Bi Bi Bi Bi Sb Bi Bi Bi Bi Bi Bi, ×4, 30.11, +5.0
Bi Bi Bi Bi Bi Bi Sb Bi Bi Bi Bi Sb Bi Bi Bi Bi Bi Bi Bi Bi Bi Bi Bi Sb Sb Bi Bi Bi Bi Bi Bi Bi Bi Bi Bi Bi, ×4, 30.12, +2.3
Bi Bi Bi Bi Bi Bi Sb Bi Bi Bi Bi Sb Bi Sb Bi Bi Bi Bi Bi Bi Bi Bi Bi Sb Bi Bi Bi Bi Bi Bi Bi Bi Bi Bi Bi Bi, ×4, 30.12, +4.1
Sb Bi Bi Bi Bi Bi Sb Bi Bi Bi Bi Bi Bi Bi Bi Bi Bi Bi Sb Bi Bi Bi Bi Bi Sb Bi Bi Bi Bi Bi Bi Bi Bi Bi Bi Bi, Cm, ×2, 30.10, +5.6
Bi Bi Bi Bi Bi Bi Bi Bi Bi Bi Bi Bi Bi Bi Bi Bi Bi Bi Bi Bi Bi Bi Bi Sb Sb Bi Bi Bi Bi Sb Bi Sb Bi Bi Bi Bi, P-1, ×2, 30.12, +3.8
Sb Bi Bi Bi Bi Bi Bi Bi Bi Bi Bi Sb Bi Bi Bi Bi Bi Bi Bi Bi Bi Bi Bi Bi Sb Bi Bi Bi Bi Bi Bi Bi Bi Bi Bi Sb, P-1, ×2, 30.11, +5.6
Sb Bi Bi Bi Bi Bi Sb Bi Bi Bi Bi Sb Bi Bi Bi Bi Bi Sb Bi Bi Bi Bi Bi Bi Bi Bi Bi Bi Bi Bi Bi Bi Bi Bi Bi Bi, P-1, ×2, 30.11, +4.6
Sb Bi Bi Bi Bi Bi Sb Bi Bi Bi Bi Bi Bi Bi Bi Bi Bi Sb Bi Bi Bi Bi Bi Bi Bi Bi Bi Bi Bi Sb Bi Bi Bi Bi Bi Bi, ×4, 30.11, +5.1
Bi Bi Bi Bi Bi Bi Bi Bi Bi Bi Bi Sb Bi Bi Bi Bi Bi Bi Bi Bi Bi Bi Bi Sb Bi Bi Bi Bi Bi Sb Bi Bi Bi Bi Sb Bi, ×4, 30.12, +5.4
Bi Sb Bi Bi Bi Sb Bi Bi Bi Bi Bi Sb Bi Bi Bi Bi Bi Bi Bi Bi Bi Bi Bi Bi Bi Bi Bi Bi Bi Sb Bi Bi Bi Bi Bi Bi, ×4, 30.12, +5.6
Bi Bi Bi Bi Bi Bi Bi Bi Bi Bi Bi Bi Bi Bi Bi Bi Bi Bi Bi Sb Bi Bi Bi Bi Sb Bi Bi Bi Bi Sb Bi Bi Bi Bi Bi Sb, ×4, 30.12, +5.8
Bi Bi Bi Bi Bi Bi Bi Bi Bi Bi Bi Sb Bi Bi Bi Bi Sb Bi Bi Bi Bi Bi Bi Bi Sb Bi Bi Bi Bi Sb Bi Bi Bi Bi Bi Bi, ×4, 30.12, +3.6
Sb Bi Bi Bi Bi Bi Sb Bi Bi Bi Bi Bi Bi Bi Bi Bi Bi Sb Bi Bi Bi Bi Bi Bi Sb Bi Bi Bi Bi Bi Bi Bi Bi Bi Bi Bi, ×4, 30.11, +5.1
Bi Bi Bi Bi Bi Sb Bi Bi Bi Bi Bi Bi Bi Bi Bi Bi Bi Sb Bi Bi Bi Bi Bi Bi Sb Bi Bi Bi Bi Sb Bi Bi Bi Bi Bi Bi, ×4, 30.11, +5.3
Bi Bi Bi Bi Bi Sb Sb Bi Bi Bi Bi Bi Bi Bi Bi Bi Bi Bi Bi Bi Bi Bi Bi Bi Bi Bi Bi Bi Bi Sb Bi Bi Bi Bi Bi Sb, ×4, 30.12, +4.4
Bi Bi Bi Bi Bi Bi Bi Bi Bi Bi Bi Bi Bi Bi Bi Bi Bi Bi Bi Bi Bi Bi Bi Sb Sb Bi Bi Bi Bi Sb Bi Bi Bi Sb Bi Bi, ×4, 30.09, +4.8
Sb Bi Bi Bi Bi Bi Sb Bi Bi Bi Bi Bi Bi Bi Bi Bi Bi Bi Sb Bi Bi Bi Bi Bi Bi Bi Bi Bi Bi Sb Bi Bi Bi Bi Bi Bi, ×4, 30.10, +5.0
Bi Bi Bi Bi Bi Bi Bi Bi Bi Bi Bi Sb Bi Sb Bi Bi Bi Bi Bi Bi Bi Bi Bi Bi Bi Bi Bi Bi Bi Sb Bi Bi Bi Bi Bi Sb, ×4, 30.11, +5.5
Bi Bi Bi Bi Bi Bi Bi Bi Bi Bi Bi Bi Bi Bi Bi Bi Bi Bi Sb Bi Bi Bi Bi Bi Sb Bi Bi Bi Bi Sb Bi Sb Bi Bi Bi Bi, ×4, 30.11, +4.4
Bi Bi Bi Bi Bi Bi Sb Bi Bi Bi Bi Bi Bi Bi Bi Sb Bi Sb Bi Bi Bi Bi Bi Bi Sb Bi Bi Bi Bi Bi Bi Bi Bi Bi Bi Bi, ×4, 30.08, +5.1
Bi Bi Bi Bi Bi Bi Sb Bi Bi Bi Bi Sb Bi Bi Bi Bi Bi Bi Bi Bi Bi Bi Bi Bi Bi Bi Bi Bi Bi Bi Bi Bi Bi Sb Bi Sb, ×4, 30.08, +5.7
Bi Bi Bi Bi Bi Bi Sb Bi Bi Bi Bi Sb Bi Sb Bi Bi Bi Bi Sb Bi Bi Bi Bi Bi Bi Bi Bi Bi Bi Bi Bi Bi Bi Bi Bi Bi, ×4, 30.11, +4.9
Bi Bi Bi Bi Bi Bi Sb Bi Bi Bi Bi Sb Bi Bi Bi Bi Bi Sb Bi Bi Bi Bi Bi Bi Bi Bi Bi Bi Bi Sb Bi Bi Bi Bi Bi Bi, ×4, 30.12, +2.8

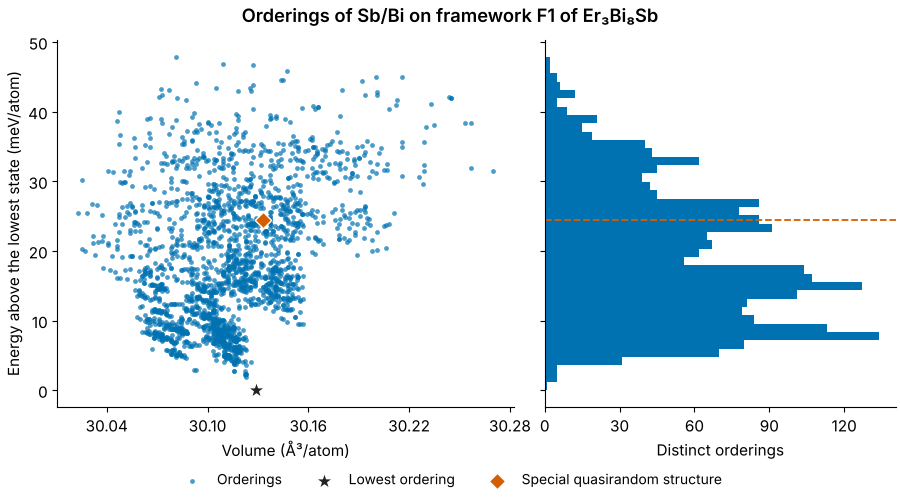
A sample of 2,125 orderings of Sb/Bi in the 48-atom cell of framework F1, weighted towards low energies, lies from 0.0 to +47.9 meV/atom once relaxed. The special quasirandom structure lies at +24.4.
